# Compression and biaxial strain: AcV9Sn2, polymorph F1

AcV9Sn2 is treated as an alloy, with no charges.

## Compression and biaxial strain of AcV9Sn2, polymorph F1

The elastic constants hold for small strains. These calculations go further, to see how the crystal stiffens under pressure, which of its bonds give way, and what it would cost to hold it to a substrate.

This polymorph has several orderings, and the values are for one of them: F1-1, 12 atoms in P-3m1, standing for 86% of the weight at 300 K.

### The set-up

The settings and the unstrained structure are those of the elastic constants: VASP with plane waves up to 600 eV and r²SCAN+rVV10, in a cell of 12 atoms with a 15×15×5 k-mesh. In this calculation the cell at rest has no gap, so every cell's levels are filled by linear tetrahedra, whether or not its distortion opens one. There is no spin–orbit coupling. The spins are in the lowest collinear order that fits this cell. A larger cell may hold a lower one. Normal stresses first have the finite basis's offset taken off, which the strained cells put at 1.434 GPa, with tension positive, times the unstrained volume over the cell's own. The unstrained cell keeps a stress of 0.003 0.003 0.017 0.000 0.000 0.000 GPa, with tension positive and in the order xx, yy, zz, yz, xz, xy. All pressures, stresses and energies here are counted from the unstrained cell's. A relaxation starts from a guess in the open learned potential PET-OMat, as far as that stays near the start, and DFT takes it to forces under 10 meV/Å, or 20 after eight points. One that doesn't get there may end by repeating its best geometry. For each point the listings have VASP's last cycle, its energy in eV and its stress, and then the largest force. The stress is in kbar, in the order xx, yy, zz, xy, yz, zx, and is positive in compression, so a tenth of the mean of the first three is a pressure in GPa. The unstrained cell's last point was:

```
DAV:  14    -0.261268266182E+03   -0.13504E-07   -0.54409E-08 27846   0.546E-03
   1 F= -.26126827E+03 E0= -.26126827E+03  d E =0.000000E+00  mag=     2.5775
  in kB     -14.37359   -14.37359   -14.51494     0.00000    -0.00000    -0.00000
```

### Under pressure

At each pressure the cell and the atoms relax to the least enthalpy, E + PV. The cell keeps its atoms and whatever symmetry it has, so a transition that needs a larger or less symmetric one would not show. Space groups are those found within 0.01 Å.

At a target of -1.00 GPa the points were:

```
point 1
DAV:  53    -0.261261638119E+03   -0.15058E-07   -0.20304E-06 36900   0.207E-02
   1 F= -.26126164E+03 E0= -.26126164E+03  d E =0.000000E+00  mag=     2.5911
  in kB     -24.45224   -24.45224   -23.43792     0.00000     0.00000    -0.00000
  largest force 17.0 meV/Å
point 2
DAV:  11    -0.261261826745E+03   -0.47666E-06   -0.51985E-06 42516   0.263E-02
   1 F= -.26126183E+03 E0= -.26126183E+03  d E =0.000000E+00  mag=     2.5957
  in kB     -23.93293   -23.93293   -24.69067     0.00000     0.00000    -0.00000
  largest force 4.6 meV/Å
```

The last point's cell, positions and forces are:

```
  volume of cell :      218.58
      direct lattice vectors                 reciprocal lattice vectors
     4.387957512 -0.000000000  0.000000000     0.227896464  0.131576085 -0.000000000
    -2.193978756  3.800082676  0.000000000     0.000000000  0.263152169 -0.000000000
     0.000000000  0.000000000 13.108833731    -0.000000000 -0.000000000  0.076284437

 POSITION                                       TOTAL-FORCE (eV/Angst)
 -----------------------------------------------------------------------------------
      0.00000      2.53339      9.97457         0.000000      0.000000      0.003309
      0.00000      2.53339      1.58841        -0.000000     -0.000000     -0.004613
      0.00000      2.53339     12.30975        -0.000000     -0.000000      0.002442
      2.19398      1.26669      0.79908        -0.000000      0.000000     -0.002442
      2.19398      1.26669     11.52042         0.000000      0.000000      0.004613
      2.19398      1.26669      3.13427         0.000000     -0.000000     -0.003309
      0.00000      0.00000      0.00000         0.000000      0.000000     -0.000000
      0.00000      0.00000     10.54257         0.000000      0.000000      0.000292
      0.00000      0.00000      2.56626         0.000000      0.000000     -0.000292
      0.00000      2.53339      4.33228         0.000000      0.000000     -0.003469
      2.19398      1.26669      8.77656        -0.000000     -0.000000      0.003469
      0.00000      0.00000      6.55442         0.000000      0.000000      0.000000
 -----------------------------------------------------------------------------------
    total drift:                               -0.000000      0.000000     -0.000000
```

At a target of 1.00 GPa the points were:

```
point 1
DAV:  53    -0.261261388818E+03   -0.32108E-06   -0.45640E-07 33507   0.129E-02
   1 F= -.26126139E+03 E0= -.26126139E+03  d E =0.000000E+00  mag=     2.5506
  in kB      -4.06493    -4.06493    -5.35230    -0.00000     0.00000    -0.00000
  largest force 12.5 meV/Å
point 2
DAV:  16    -0.261262118528E+03   -0.28014E-06   -0.31406E-06 39015   0.229E-02
   1 F= -.26126212E+03 E0= -.26126212E+03  d E =0.000000E+00  mag=     2.5497
  in kB      -4.58397    -4.58397    -4.23698    -0.00000     0.00000    -0.00000
  largest force 3.3 meV/Å
```

The last point's cell, positions and forces are:

```
  volume of cell :      214.50
      direct lattice vectors                 reciprocal lattice vectors
     4.364730541 -0.000000029  0.000000000     0.229109219  0.132276267 -0.000000000
    -2.182365245  3.779967543  0.000000000     0.000000002  0.264552537 -0.000000000
     0.000000000  0.000000000 13.001369328    -0.000000000 -0.000000000  0.076914975

 POSITION                                       TOTAL-FORCE (eV/Angst)
 -----------------------------------------------------------------------------------
      0.00000      2.51998      9.87490        -0.000000      0.000000     -0.002889
      0.00000      2.51998      1.58181         0.000000     -0.000000      0.000303
      0.00000      2.51998     12.20451         0.000000     -0.000000     -0.002762
      2.18237      1.25999      0.79686        -0.000000      0.000000      0.002762
      2.18237      1.25999     11.41956        -0.000000     -0.000000     -0.000303
      2.18237      1.25999      3.12646        -0.000000     -0.000000      0.002889
      0.00000      0.00000      0.00000         0.000000      0.000000     -0.000000
      0.00000      0.00000     10.43896         0.000000     -0.000000     -0.003313
      0.00000      0.00000      2.56241         0.000000      0.000000      0.003313
      0.00000      2.51998      4.31020        -0.000000      0.000000      0.003123
      2.18237      1.25999      8.69117         0.000000      0.000000     -0.003123
      0.00000      0.00000      6.50068         0.000000      0.000000     -0.000000
 -----------------------------------------------------------------------------------
    total drift:                               -0.000000      0.000000     -0.000000
```

At a target of 2.00 GPa the points were:

```
point 1
DAV:  47    -0.261242229670E+03   -0.17004E-05   -0.20557E-05 40194   0.597E-02
   1 F= -.26124223E+03 E0= -.26124223E+03  d E =0.000000E+00  mag=     2.5408
  in kB       6.61606     6.61606     4.29870    -0.00000     0.00000    -0.00000
  largest force 25.1 meV/Å
point 2
DAV:  17    -0.261245827142E+03   -0.28914E-06   -0.39655E-06 40689   0.267E-02
   1 F= -.26124583E+03 E0= -.26124583E+03  d E =0.000000E+00  mag=     2.5350
  in kB       4.52670     4.52670     5.43649    -0.00000     0.00000     0.00000
  largest force 5.2 meV/Å
point 3
DAV:  11    -0.261244778776E+03   -0.28748E-06   -0.22097E-06 36171   0.235E-02
   1 F= -.26124478E+03 E0= -.26124478E+03  d E =0.000000E+00  mag=     2.5386
  in kB       5.36751     5.36751     5.12303    -0.00000     0.00000    -0.00000
  largest force 4.0 meV/Å
```

The last point's cell, positions and forces are:

```
  volume of cell :      212.63
      direct lattice vectors                 reciprocal lattice vectors
     4.352698128 -0.000000029  0.000000000     0.229742558  0.132641926 -0.000000000
    -2.176349039  3.769547169  0.000000000     0.000000002  0.265283855 -0.000000000
     0.000000000  0.000000000 12.959461413    -0.000000000 -0.000000000  0.077163701

 POSITION                                       TOTAL-FORCE (eV/Angst)
 -----------------------------------------------------------------------------------
      0.00000      2.51303      9.83518         0.000000      0.000000      0.003890
      0.00000      2.51303      1.58022         0.000000      0.000000     -0.004053
      0.00000      2.51303     12.16298        -0.000000     -0.000000      0.001408
      2.17635      1.25652      0.79648         0.000000      0.000000     -0.001408
      2.17635      1.25652     11.37924        -0.000000     -0.000000      0.004053
      2.17635      1.25652      3.12428         0.000000      0.000000     -0.003890
      0.00000      0.00000      0.00000         0.000000      0.000000     -0.000000
      0.00000      0.00000     10.39682         0.000000      0.000000      0.002156
      0.00000      0.00000      2.56264         0.000000      0.000000     -0.002156
      0.00000      2.51303      4.30289        -0.000000      0.000000     -0.001706
      2.17635      1.25652      8.65657         0.000000     -0.000000      0.001706
      0.00000      0.00000      6.47973         0.000000      0.000000     -0.000000
 -----------------------------------------------------------------------------------
    total drift:                               -0.000000      0.000000     -0.000000
```

At a target of 4.00 GPa the points were:

```
point 1
DAV:  44    -0.261170526597E+03   -0.59777E-06   -0.36161E-06 40122   0.222E-02
   1 F= -.26117053E+03 E0= -.26117053E+03  d E =0.000000E+00  mag=     2.5049
  in kB      27.18495    27.18495    22.83959    -0.00000     0.00000    -0.00000
  largest force 52.9 meV/Å
point 2
DAV:  23    -0.261181957202E+03   -0.34084E-06   -0.27667E-06 36666   0.196E-02
   1 F= -.26118196E+03 E0= -.26118196E+03  d E =0.000000E+00  mag=     2.5022
  in kB      23.66409    23.66409    25.93691     0.00000     0.00000     0.00000
  largest force 8.9 meV/Å
point 3
DAV:  12    -0.261179495721E+03   -0.59135E-06   -0.55369E-06 42669   0.295E-02
   1 F= -.26117950E+03 E0= -.26117950E+03  d E =0.000000E+00  mag=     2.5076
  in kB      25.17036    25.17036    24.60586    -0.00000     0.00000     0.00000
  largest force 3.9 meV/Å
```

The last point's cell, positions and forces are:

```
  volume of cell :      209.11
      direct lattice vectors                 reciprocal lattice vectors
     4.330943803 -0.000000029  0.000000000     0.230896555  0.133308186 -0.000000000
    -2.165471877  3.750707370  0.000000000     0.000000002  0.266616375 -0.000000000
     0.000000000  0.000000000 12.873146630    -0.000000000 -0.000000000  0.077681085

 POSITION                                       TOTAL-FORCE (eV/Angst)
 -----------------------------------------------------------------------------------
      0.00000      2.50047      9.75634        -0.000000      0.000000      0.003893
      0.00000      2.50047      1.57490         0.000000     -0.000000     -0.002124
      0.00000      2.50047     12.07870        -0.000000      0.000000     -0.001128
      2.16547      1.25024      0.79445         0.000000     -0.000000      0.001128
      2.16547      1.25024     11.29824        -0.000000      0.000000      0.002124
      2.16547      1.25024      3.11680         0.000000     -0.000000     -0.003893
      0.00000      0.00000      0.00000         0.000000      0.000000     -0.000000
      0.00000      0.00000     10.31388         0.000000      0.000000      0.000086
      0.00000      0.00000      2.55927         0.000000      0.000000     -0.000086
      0.00000      2.50047      4.28511         0.000000      0.000000     -0.003033
      2.16547      1.25024      8.58804        -0.000000     -0.000000      0.003033
      0.00000      0.00000      6.43657         0.000000      0.000000     -0.000000
 -----------------------------------------------------------------------------------
    total drift:                               -0.000000      0.000000     -0.000000
```

At a target of 7.00 GPa the points were:

```
point 1
DAV:  44    -0.260998913331E+03   -0.10578E-06   -0.23896E-06 36954   0.235E-02
   1 F= -.26099891E+03 E0= -.26099891E+03  d E =0.000000E+00  mag=     2.4430
  in kB      57.44235    57.44235    50.61468    -0.00000     0.00000     0.00000
  largest force 87.8 meV/Å
point 2
DAV:  21    -0.261025183187E+03    0.33360E-06   -0.15591E-06 34902   0.191E-02
   1 F= -.26102518E+03 E0= -.26102518E+03  d E =0.000000E+00  mag=     2.4563
  in kB      52.11306    52.11306    55.96757     0.00000     0.00000     0.00000
  largest force 21.9 meV/Å
point 3
DAV:  13    -0.261017342845E+03   -0.29851E-06   -0.54992E-06 42102   0.333E-02
   1 F= -.26101734E+03 E0= -.26101734E+03  d E =0.000000E+00  mag=     2.4518
  in kB      54.88251    54.88251    53.98151     0.00000     0.00000     0.00000
  largest force 4.2 meV/Å
point 4
DAV:  10    -0.261016679691E+03   -0.25456E-06   -0.10211E-06 34578   0.182E-02
   1 F= -.26101668E+03 E0= -.26101668E+03  d E =0.000000E+00  mag=     2.4532
  in kB      54.77300    54.77300    54.81202     0.00000     0.00000    -0.00000
  largest force 6.3 meV/Å
```

The last point's cell, positions and forces are:

```
  volume of cell :      204.33
      direct lattice vectors                 reciprocal lattice vectors
     4.301386259 -0.000000000  0.000000000     0.232483190  0.134224232 -0.000000000
    -2.150693129  3.725109772  0.000000000     0.000000000  0.268448465 -0.000000000
     0.000000000  0.000000000 12.752389553    -0.000000000 -0.000000000  0.078416676

 POSITION                                       TOTAL-FORCE (eV/Angst)
 -----------------------------------------------------------------------------------
      0.00000      2.48341      9.64809        -0.000000     -0.000000     -0.004596
      0.00000      2.48341      1.56627         0.000000     -0.000000      0.006277
      0.00000      2.48341     11.96052        -0.000000      0.000000     -0.000447
      2.15069      1.24170      0.79187         0.000000      0.000000      0.000447
      2.15069      1.24170     11.18612         0.000000      0.000000     -0.006277
      2.15069      1.24170      3.10430         0.000000     -0.000000      0.004596
      0.00000      0.00000      0.00000         0.000000     -0.000000      0.000000
      0.00000      0.00000     10.19998         0.000000     -0.000000     -0.005629
      0.00000      0.00000      2.55241         0.000000     -0.000000      0.005629
      0.00000      2.48341      4.25905        -0.000000      0.000000      0.001869
      2.15069      1.24170      8.49334         0.000000     -0.000000     -0.001869
      0.00000      0.00000      6.37619         0.000000     -0.000000      0.000000
 -----------------------------------------------------------------------------------
    total drift:                               -0.000000      0.000000     -0.000000
```

Together, the points are:

| pressure (GPa) | volume (Å³/atom) | energy (meV/atom) | a, b, c (Å) | space group | cell's moment (μB) | largest atom's moment (μB) | Ac–Sn (Å) | Ac–V (Å) | Sn–V (Å) | V–V (Å) |
| --- | --- | --- | --- | --- | --- | --- | --- | --- | --- | --- |
| -0.990 | 18.215 | 0.54 | 4.3880, 4.3880, 13.1088 | P-3m1 | 2.60 | 1.39 | 3.3699 | 3.9882 | 2.9165 | 2.6448 |
| 0.000 | 18.042 | 0.00 | 4.3762, 4.3762, 13.0542 | P-3m1 | 2.58 | 1.37 | 3.3544 | 3.9621 | 2.9064 | 2.6387 |
| 1.009 | 17.875 | 0.51 | 4.3647, 4.3647, 13.0014 | P-3m1 | 2.55 | 1.35 | 3.3389 | 3.9383 | 2.8973 | 2.6327 |
| 1.997 | 17.720 | 1.96 | 4.3527, 4.3527, 12.9595 | P-3m1 | 2.54 | 1.33 | 3.3247 | 3.9171 | 2.8886 | 2.6270 |
| 3.991 | 17.426 | 7.40 | 4.3309, 4.3309, 12.8731 | P-3m1 | 2.51 | 1.29 | 3.2987 | 3.8773 | 2.8721 | 2.6158 |
| 7.006 | 17.028 | 20.97 | 4.3014, 4.3014, 12.7524 | P-3m1 | 2.45 | 1.22 | 3.2634 | 3.8238 | 2.8498 | 2.5999 |

By 7.01 GPa the crystal's lengths have changed by -1.91% on average, and its mean bond lengths by -2.71% for Ac–Sn, -3.49% for Ac–V, -1.95% for Sn–V and -1.47% for V–V. The columns of bonds follow the same pairs of atoms at every pressure, those that at rest are within 1.2 times an atom's nearest distance and under 1 Å longer than the sum of the covalent radii.

The Birch–Murnaghan equation of third order is P = (3K/2)(x⁷ − x⁵)[1 + (3/4)(K′ − 4)(x² − 1)], with x = (V₀/V)^(1/3). With V₀ held at 18.042 Å³/atom, a fit to 6 points gives K = 106.09 ± 0.02 GPa and K′ = 4.55 ± 0.01, where the error bars are the standard errors of the fit. It returns the pressures -0.990 0.000 1.009 1.996 3.992 7.006 GPa, and misses none by more than 0.001. The same equation fitted to the energies, with V₀ free, gives V₀ = 18.042 Å³/atom, K = 105.6 GPa and K′ = 4.70. A single crystal under pressure has the same stress everywhere, so K should equal Reuss's bound from the elastic tensor, which is 106.9 GPa.

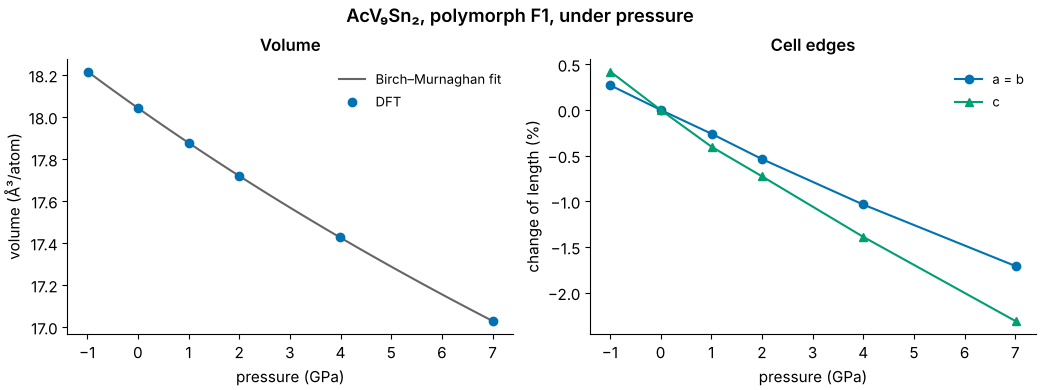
The volume of polymorph F1 against pressure (left), and the change in its cell's edges (right). That is the conventional P-3m1 cell of these runs, whose a, b and c at rest are 4.38, 4.38 and 13.05 Å. At 7.01 GPa the volume is 5.6% smaller than at rest.

### As a strained film

The (0 0 1) planes are the lattice's most widely spaced, with the normal (0.00, 0.00, 1.00), and are the one orientation tried for a film. That plane is stretched or squeezed equally in all directions, as a substrate would hold it, with a positive misfit for a stretch, while the atoms, the thickness and the tilt of the cell's third axis relax. The cell is bulk crystal, with no surface or interface.

At a misfit of -3.0% the points were:

```
point 1
DAV:  52    -0.261056136918E+03    0.17606E-06   -0.12504E-05 35271   0.433E-02
   1 F= -.26105614E+03 E0= -.26105614E+03  d E =0.000000E+00  mag=     2.6734
  in kB      30.65408    30.65408   -26.52193    -0.00000    -0.00000     0.00000
  largest force 173.2 meV/Å
point 2
DAV:  27    -0.261063299358E+03   -0.34629E-06   -0.44737E-06 39978   0.205E-02
   1 F= -.26106330E+03 E0= -.26106330E+03  d E =0.000000E+00  mag=     2.6268
  in kB      37.79628    37.79628   -10.39594    -0.00000    -0.00000     0.00000
  largest force 43.5 meV/Å
point 3
DAV:  55    -0.261063272144E+03   -0.15910E-05   -0.14090E-05 36648   0.563E-02
   1 F= -.26106327E+03 E0= -.26106327E+03  d E =0.000000E+00  mag=     2.6054
  in kB      37.46095    37.46095   -10.70638     0.00000     0.00000     0.00000
  largest force 44.3 meV/Å
point 4
DAV:  55    -0.261063272212E+03   -0.33607E-05   -0.22314E-05 39789   0.520E-02
   1 F= -.26106327E+03 E0= -.26106327E+03  d E =0.000000E+00  mag=     2.6059
  in kB      37.50042    37.50042   -10.66947     0.00000    -0.00000     0.00000
  largest force 44.2 meV/Å
point 5
DAV:  52    -0.261063276590E+03   -0.12346E-05   -0.20876E-05 40635   0.619E-02
   1 F= -.26106328E+03 E0= -.26106328E+03  d E =0.000000E+00  mag=     2.6035
  in kB      37.52657    37.52657   -10.59628     0.00000    -0.00000     0.00000
  largest force 45.0 meV/Å
point 6
DAV:  18    -0.261064016345E+03   -0.58385E-06   -0.47436E-06 41508   0.236E-02
   1 F= -.26106402E+03 E0= -.26106402E+03  d E =0.000000E+00  mag=     2.6226
  in kB      35.43765    35.43765   -15.58572    -0.00000    -0.00000     0.00000
  largest force 13.1 meV/Å
point 7
DAV:  10    -0.261064033054E+03   -0.54165E-06   -0.27143E-06 39753   0.243E-02
   1 F= -.26106403E+03 E0= -.26106403E+03  d E =0.000000E+00  mag=     2.6247
  in kB      35.64664    35.64664   -14.93970    -0.00000    -0.00000     0.00000
  largest force 4.9 meV/Å
```

The last point's cell, positions and forces are:

```
  volume of cell :      210.51
      direct lattice vectors                 reciprocal lattice vectors
     4.244923026 -0.000000000  0.000000000     0.235575532  0.136009597 -0.000000000
    -2.122461513  3.676211178  0.000000000     0.000000000  0.272019194 -0.000000000
     0.000000000  0.000000000 13.489825725    -0.000000000 -0.000000000  0.074129942

 POSITION                                       TOTAL-FORCE (eV/Angst)
 -----------------------------------------------------------------------------------
      0.00000      2.45081     10.24762        -0.000000     -0.000000     -0.004878
      0.00000      2.45081      1.70524         0.000000     -0.000000     -0.000181
      0.00000      2.45081     12.67382         0.000000      0.000000     -0.003246
      2.12246      1.22540      0.81601        -0.000000     -0.000000      0.003246
      2.12246      1.22540     11.78459        -0.000000      0.000000      0.000181
      2.12246      1.22540      3.24220         0.000000      0.000000      0.004878
      0.00000      0.00000      0.00000         0.000000      0.000000      0.000000
      0.00000      0.00000     10.82002         0.000000      0.000000     -0.000143
      0.00000      0.00000      2.66980         0.000000      0.000000      0.000143
      0.00000      2.45081      4.47479        -0.000000     -0.000000      0.000747
      2.12246      1.22540      9.01504        -0.000000      0.000000     -0.000747
      0.00000      0.00000      6.74491         0.000000      0.000000      0.000000
 -----------------------------------------------------------------------------------
    total drift:                               -0.000000      0.000000     -0.000000
```

At a misfit of -1.5% the points were:

```
point 1
DAV:  44    -0.261216320100E+03   -0.31430E-05   -0.35225E-05 46053   0.798E-02
   1 F= -.26121632E+03 E0= -.26121632E+03  d E =0.000000E+00  mag=     2.7795
  in kB      10.28592    10.28592   -15.68555    -0.00000     0.00000     0.00000
  largest force 131.0 meV/Å
point 2
DAV:  24    -0.261218740322E+03   -0.52636E-06   -0.49920E-06 42219   0.221E-02
   1 F= -.26121874E+03 E0= -.26121874E+03  d E =0.000000E+00  mag=     2.7749
  in kB       9.90480     9.90480   -14.50310    -0.00000     0.00000    -0.00000
  largest force 14.0 meV/Å
point 3
DAV:  10    -0.261218797632E+03   -0.82549E-07   -0.26784E-06 40113   0.250E-02
   1 F= -.26121880E+03 E0= -.26121880E+03  d E =0.000000E+00  mag=     2.7765
  in kB       9.78746     9.78746   -14.65013    -0.00000     0.00000    -0.00000
  largest force 3.6 meV/Å
```

The last point's cell, positions and forces are:

```
  volume of cell :      213.61
      direct lattice vectors                 reciprocal lattice vectors
     4.310566130 -0.000000029  0.000000000     0.231988090  0.133938384 -0.000000000
    -2.155283040  3.733059788  0.000000000     0.000000002  0.267876772 -0.000000000
     0.000000000  0.000000000 13.274390812    -0.000000000 -0.000000000  0.075333024

 POSITION                                       TOTAL-FORCE (eV/Angst)
 -----------------------------------------------------------------------------------
      0.00000      2.48871     10.08251         0.000000     -0.000000     -0.000949
      0.00000      2.48871      1.64879         0.000000     -0.000000      0.000199
      0.00000      2.48871     12.46155        -0.000000     -0.000000     -0.001327
      2.15528      1.24435      0.81284         0.000000     -0.000000      0.001327
      2.15528      1.24435     11.62560        -0.000000      0.000000     -0.000199
      2.15528      1.24435      3.19188        -0.000000      0.000000      0.000949
      0.00000      0.00000      0.00000        -0.000000      0.000000     -0.000000
      0.00000      0.00000     10.65707        -0.000000      0.000000      0.001793
      0.00000      0.00000      2.61732        -0.000000      0.000000     -0.001793
      0.00000      2.48871      4.39978        -0.000000      0.000000      0.003634
      2.15528      1.24435      8.87461         0.000000     -0.000000     -0.003634
      0.00000      0.00000      6.63720        -0.000000      0.000000     -0.000000
 -----------------------------------------------------------------------------------
    total drift:                               -0.000000      0.000000      0.000000
```

At a misfit of +1.5% the points were:

```
point 1
DAV:  50    -0.261207652290E+03    0.11521E-06   -0.35067E-05 40455   0.670E-02
   1 F= -.26120765E+03 E0= -.26120765E+03  d E =0.000000E+00  mag=     2.5883
  in kB     -43.10731   -43.10731    -9.27060    -0.00000     0.00000    -0.00000
  largest force 57.7 meV/Å
point 2
DAV:  50    -0.261207652187E+03    0.33784E-06   -0.34855E-05 40509   0.670E-02
   1 F= -.26120765E+03 E0= -.26120765E+03  d E =0.000000E+00  mag=     2.5885
  in kB     -43.11214   -43.11214    -9.27435    -0.00000    -0.00000    -0.00000
  largest force 57.7 meV/Å
point 3
DAV:  25    -0.261209043071E+03   -0.12591E-06   -0.22404E-06 37548   0.191E-02
   1 F= -.26120904E+03 E0= -.26120904E+03  d E =0.000000E+00  mag=     2.6212
  in kB     -44.38757   -44.38757   -14.24170    -0.00000     0.00000     0.00000
  largest force 4.3 meV/Å
```

The last point's cell, positions and forces are:

```
  volume of cell :      220.31
      direct lattice vectors                 reciprocal lattice vectors
     4.441852447  0.000000000  0.000000000     0.225131296  0.129979615 -0.000000000
    -2.220926224  3.846757059  0.000000000    -0.000000000  0.259959229  0.000000000
     0.000000000  0.000000000 12.893874336     0.000000000 -0.000000000  0.077556208

 POSITION                                       TOTAL-FORCE (eV/Angst)
 -----------------------------------------------------------------------------------
      0.00000      2.56450      9.79689        -0.000000      0.000000     -0.002155
      0.00000      2.56450      1.54860        -0.000000      0.000000     -0.004289
      0.00000      2.56450     12.09543        -0.000000     -0.000000     -0.001986
      2.22093      1.28225      0.79844         0.000000      0.000000      0.001986
      2.22093      1.28225     11.34528         0.000000     -0.000000      0.004289
      2.22093      1.28225      3.09699         0.000000     -0.000000      0.002155
      0.00000      0.00000      0.00000         0.000000      0.000000     -0.000000
      0.00000      0.00000     10.36944         0.000000      0.000000      0.004299
      0.00000      0.00000      2.52443         0.000000      0.000000     -0.004299
      0.00000      2.56450      4.27259         0.000000      0.000000      0.000482
      2.22093      1.28225      8.62129        -0.000000     -0.000000     -0.000482
      0.00000      0.00000      6.44694         0.000000      0.000000     -0.000000
 -----------------------------------------------------------------------------------
    total drift:                               -0.000000      0.000000     -0.000000
```

At a misfit of +3.0% the points were:

```
point 1
DAV:  54    -0.261017286522E+03    0.33434E-06   -0.53804E-07 32520   0.123E-02
   1 F= -.26101729E+03 E0= -.26101729E+03  d E =0.000000E+00  mag=     2.6012
  in kB     -67.89250   -67.89250    -0.40235    -0.00000     0.00000    -0.00000
  largest force 72.1 meV/Å
point 2
DAV:  37    -0.261023761602E+03    0.39989E-06   -0.10511E-06 35180   0.150E-02
   1 F= -.26102376E+03 E0= -.26102376E+03  d E =0.000000E+00  mag=     2.7234
  in kB     -75.08355   -75.08355   -18.48120    -0.00000     0.00000     0.00000
  largest force 63.3 meV/Å
point 3
DAV:  17    -0.261027404292E+03   -0.49483E-06   -0.46783E-06 43100   0.251E-02
   1 F= -.26102740E+03 E0= -.26102740E+03  d E =0.000000E+00  mag=     2.7157
  in kB     -73.63377   -73.63377   -15.28997     0.00000     0.00000    -0.00000
  largest force 9.5 meV/Å
point 4
DAV:  11    -0.261027602436E+03   -0.37911E-06   -0.12807E-06 35570   0.200E-02
   1 F= -.26102760E+03 E0= -.26102760E+03  d E =0.000000E+00  mag=     2.7117
  in kB     -73.26557   -73.26557   -13.89022     0.00000    -0.00000    -0.00000
  largest force 7.3 meV/Å
```

The last point's cell, positions and forces are:

```
  volume of cell :      224.40
      direct lattice vectors                 reciprocal lattice vectors
     4.507495602 -0.000000000  0.000000000     0.221852685  0.128086707 -0.000000000
    -2.253747801  3.903605699  0.000000000     0.000000000  0.256173414 -0.000000000
     0.000000000  0.000000000 12.753056466    -0.000000000 -0.000000000  0.078412575

 POSITION                                       TOTAL-FORCE (eV/Angst)
 -----------------------------------------------------------------------------------
      0.00000      2.60240      9.68369        -0.000000      0.000000      0.000688
      0.00000      2.60240      1.51688        -0.000000      0.000000     -0.007282
      0.00000      2.60240     11.95276         0.000000     -0.000000     -0.000138
      2.25375      1.30120      0.80029         0.000000      0.000000      0.000138
      2.25375      1.30120     11.23618         0.000000      0.000000      0.007282
      2.25375      1.30120      3.06937         0.000000      0.000000     -0.000688
      0.00000      0.00000      0.00000        -0.000000     -0.000000     -0.000000
      0.00000      0.00000     10.26098        -0.000000      0.000000      0.001577
      0.00000      0.00000      2.49208        -0.000000     -0.000000     -0.001577
      0.00000      2.60240      4.23283         0.000000     -0.000000     -0.003656
      2.25375      1.30120      8.52023        -0.000000      0.000000      0.003656
      0.00000      0.00000      6.37653        -0.000000     -0.000000     -0.000000
 -----------------------------------------------------------------------------------
    total drift:                               -0.000000      0.000000     -0.000000
```

The stress that the unstrained cell keeps does work on any strain, which would favour one sign. So the strain energy is the energy less V₀ σ₀:ε, where ε is the whole strain of the relaxed cell. Together, the points are:

| misfit (%) | energy (meV/atom) | strain energy (meV/atom) | from the elastic tensor (meV/atom) | mean tension in the plane (GPa) | strain along the normal (%) | space group | cell's moment (μB) | largest atom's moment (μB) |
| --- | --- | --- | --- | --- | --- | --- | --- | --- |
| -3.0 | 17.02 | 16.98 | 18.72 | -5.043 | 3.34 | P-3m1 | 2.62 | 1.38 |
| -1.5 | 4.12 | 4.10 | 4.68 | -2.436 | 1.69 | P-3m1 | 2.78 | 1.40 |
| 0.0 | 0.00 | 0.00 | 0.00 | 0.000 | 0.00 | P-3m1 | 2.58 | 1.37 |
| 1.5 | 4.94 | 4.95 | 4.68 | 3.026 | -1.23 | P-3m1 | 2.62 | 1.38 |
| 3.0 | 20.06 | 20.08 | 18.72 | 5.940 | -2.31 | P-3m1 | 2.71 | 1.38 |

The elastic tensor gives this plane a biaxial modulus M of 184.7 GPa, an energy of M e² per volume, and a strain along the normal of -1.00 e. The strain energies depart from that as the response stops being linear.

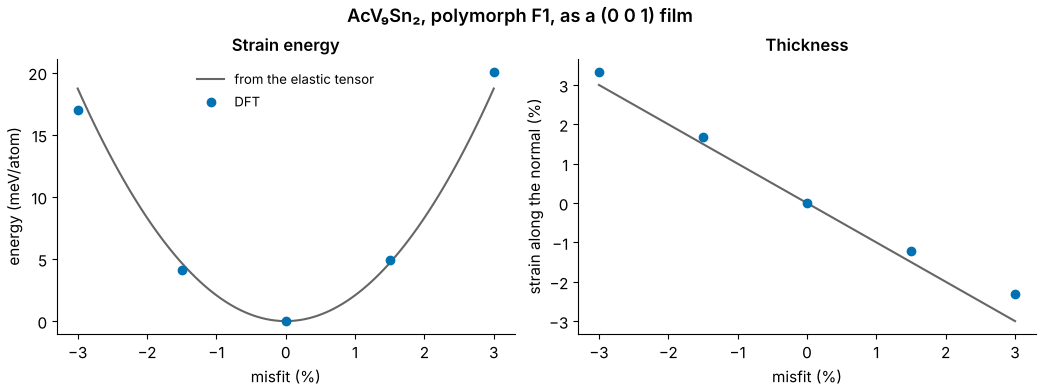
The strain energy of polymorph F1 when its (0 0 1) plane is stretched or squeezed equally in all directions (left), and its strain along the normal (right). The grey lines are what the elastic tensor predicts.

### How far to trust it

The error bars are those of the fits, and leave out the functional's error and the effect of temperature. These runs follow this polymorph alone, in its own cell and symmetry, so they would miss most transitions.
